# The melt: density, structure, diffusion, conductivity and viscosity: Fe5Ni4O2F14, polymorph F1

The nominal charges in Fe5Ni4O2F14 are Fe +2, Ni +2, O -2 and F -1.

Classical molecular dynamics of the melt in a learned interatomic potential, with diffusion from mean squared displacements and viscosity from the Green–Kubo relation. A melt has no memory of a polymorph, so this holds for the composition. The box holds 450 atoms for 82 ps, so the melt cannot part into two liquids or lose a gas as a real one might, and diffusion in so small a box is somewhat too slow. The nuclei are classical, and the potential has no explicit electrons.

A box of 450 atoms was melted at 2000 K and drawn out into a cube. Copies were run at 1.05, 1.2 and 1.35 times 1340 K, from which a slab of polymorph F1 showed signs of melting beside its melt in the runs on the crystal. The melting point may lie well below that. Each settled for 12 ps and was measured for 20 ps at zero pressure, and then ran for 50 ps at its mean volume with a weak thermostat. The time step was 2 fs.

A run is left out if it swelled to over 2.5 times the volume of the crystal at rest, as when something boils off, or if its volume drifted steadily by over 6% from the first three tenths of the measured stretch to the last three. So is any run hotter than one that swelled.

| T (K) | Volume over the crystal's | Drift (%) | Kept |
| --- | --- | --- | --- |
| 1410 | 1.22 ± 0.01 | 0.7 | yes |
| 1610 | 1.29 ± 0.01 | 1.4 | yes |
| 1810 | 1.34 ± 0.01 | 1.5 | yes |

## Density and heat capacity

The enthalpy is measured from the crystal at rest, whose volume is 11.38 Å³ per atom. Errors are from five blocks, and are doubled, since a melt's blocks are correlated. The density is 1.66054 × 32.479/V, where 32.479 is the mean atomic mass.

| T set (K) | T found (K) | Enthalpy (meV/atom) | V (Å³/atom) | Density (g/cm³) |
| --- | --- | --- | --- | --- |
| 1410 | 1414 | 567.1 ± 7.3 | 13.87 ± 0.16 | 3.889 ± 0.044 |
| 1610 | 1620 | 648.3 ± 7.9 | 14.64 ± 0.10 | 3.685 ± 0.024 |
| 1810 | 1795 | 715.7 ± 8.4 | 15.22 ± 0.15 | 3.543 ± 0.036 |

A melt that is still settling, or boiling, shows a drift. These are successive tenths of each measured stretch, as the enthalpy and V.

| Tenth | 1410 K | 1610 K | 1810 K |
| --- | --- | --- | --- |
| 1 | 583.1, 14.15 | 648.8, 14.49 | 711.8, 15.11 |
| 2 | 572.6, 13.80 | 644.7, 14.49 | 722.8, 15.22 |
| 3 | 570.8, 13.79 | 633.5, 14.54 | 720.7, 15.29 |
| 4 | 554.3, 13.95 | 636.9, 14.63 | 709.6, 14.99 |
| 5 | 563.7, 13.62 | 647.7, 14.63 | 711.2, 15.12 |
| 6 | 560.7, 13.67 | 657.7, 14.60 | 708.3, 15.20 |
| 7 | 553.9, 13.70 | 657.2, 14.83 | 699.4, 15.00 |
| 8 | 564.4, 13.82 | 661.3, 14.66 | 712.1, 15.25 |
| 9 | 571.8, 14.04 | 646.7, 14.63 | 728.7, 15.79 |
| 10 | 575.9, 14.15 | 648.6, 14.85 | 732.1, 15.26 |

A straight line's slope is Σ (T − T̄) y / Σ (T − T̄)², with the temperatures found, and its error is from the points' errors or their scatter, whichever is larger. With y = ln V the expansion is 17.82/72741 = 245 ± 40 × 10⁻⁶/K, and with y the enthalpy the heat capacity is 28368/72741 = 0.3900 meV/K per atom, or 4.53 ± 0.34 k.

## Structure

g(r) is the density of one element's atoms at a distance r from another's, over their mean density. It was gathered in steps of 0.05 Å, and is printed in steps of 0.1 Å from the first that isn't empty.

At 1410 K:

| r (Å) | F–F | F–Ni | F–Fe | F–O | Ni–Ni | Ni–Fe | Ni–O | Fe–Fe | Fe–O | O–O |
| --- | --- | --- | --- | --- | --- | --- | --- | --- | --- | --- |
| 1.55 | 0 | 0 | 0 | 0 | 0 | 0 | 0.01 | 0 | 0 | 0 |
| 1.65 | 0 | 0.06 | 0.05 | 0 | 0 | 0 | 0.15 | 0 | 0.22 | 0 |
| 1.75 | 0 | 0.98 | 0.73 | 0 | 0 | 0 | 2.49 | 0 | 2.38 | 0 |
| 1.85 | 0 | 3.56 | 2.75 | 0 | 0 | 0 | 7.25 | 0 | 6.34 | 0 |
| 1.95 | 0 | 4.89 | 4.12 | 0 | 0 | 0 | 8.87 | 0 | 7.46 | 0 |
| 2.05 | 0.01 | 3.82 | 3.81 | 0 | 0 | 0 | 6.28 | 0 | 5.00 | 0 |
| 2.15 | 0.07 | 2.43 | 2.69 | 0.01 | 0.01 | 0 | 3.25 | 0 | 2.82 | 0 |
| 2.25 | 0.26 | 1.48 | 1.75 | 0.08 | 0.07 | 0.02 | 1.66 | 0 | 1.40 | 0.02 |
| 2.35 | 0.63 | 0.93 | 1.18 | 0.23 | 0.07 | 0.05 | 0.68 | 0.01 | 0.76 | 0.10 |
| 2.45 | 1.09 | 0.61 | 0.83 | 0.59 | 0.16 | 0.09 | 0.37 | 0.03 | 0.39 | 0.38 |
| 2.55 | 1.60 | 0.48 | 0.63 | 1.13 | 0.28 | 0.16 | 0.21 | 0.06 | 0.26 | 0.96 |
| 2.65 | 1.86 | 0.40 | 0.54 | 1.56 | 0.49 | 0.31 | 0.17 | 0.18 | 0.19 | 1.73 |
| 2.75 | 1.95 | 0.38 | 0.48 | 1.86 | 0.84 | 0.57 | 0.15 | 0.32 | 0.17 | 2.45 |
| 2.85 | 1.92 | 0.38 | 0.48 | 1.95 | 1.28 | 0.87 | 0.15 | 0.52 | 0.16 | 2.68 |
| 2.95 | 1.80 | 0.40 | 0.47 | 1.88 | 1.58 | 1.19 | 0.14 | 0.84 | 0.19 | 2.92 |
| 3.05 | 1.59 | 0.43 | 0.49 | 1.71 | 1.77 | 1.42 | 0.21 | 1.14 | 0.19 | 2.54 |
| 3.15 | 1.44 | 0.50 | 0.53 | 1.61 | 1.89 | 1.69 | 0.25 | 1.38 | 0.22 | 2.18 |
| 3.25 | 1.25 | 0.55 | 0.56 | 1.43 | 1.91 | 1.82 | 0.25 | 1.61 | 0.25 | 1.91 |
| 3.35 | 1.12 | 0.63 | 0.63 | 1.26 | 1.87 | 1.89 | 0.39 | 1.84 | 0.31 | 1.86 |
| 3.45 | 1.00 | 0.71 | 0.68 | 1.14 | 1.90 | 1.85 | 0.45 | 1.82 | 0.37 | 1.75 |
| 3.55 | 0.93 | 0.81 | 0.78 | 1.05 | 1.81 | 1.84 | 0.58 | 1.82 | 0.47 | 1.41 |
| 3.65 | 0.88 | 0.86 | 0.83 | 1.01 | 1.61 | 1.74 | 0.70 | 1.83 | 0.55 | 1.47 |
| 3.75 | 0.87 | 0.94 | 0.90 | 0.99 | 1.53 | 1.58 | 0.82 | 1.70 | 0.70 | 1.40 |
| 3.85 | 0.87 | 1.02 | 0.96 | 0.91 | 1.31 | 1.35 | 0.95 | 1.52 | 0.74 | 1.01 |
| 3.95 | 0.84 | 1.10 | 1.02 | 0.84 | 1.05 | 1.15 | 1.06 | 1.30 | 0.92 | 0.77 |
| 4.05 | 0.81 | 1.14 | 1.06 | 0.77 | 0.89 | 0.98 | 1.21 | 1.11 | 0.99 | 0.64 |
| 4.15 | 0.78 | 1.21 | 1.15 | 0.69 | 0.73 | 0.85 | 1.28 | 0.99 | 1.12 | 0.56 |
| 4.25 | 0.75 | 1.27 | 1.21 | 0.65 | 0.67 | 0.76 | 1.38 | 0.83 | 1.25 | 0.40 |
| 4.35 | 0.76 | 1.31 | 1.27 | 0.64 | 0.61 | 0.71 | 1.42 | 0.78 | 1.31 | 0.47 |
| 4.45 | 0.77 | 1.32 | 1.31 | 0.64 | 0.59 | 0.66 | 1.48 | 0.73 | 1.45 | 0.43 |
| 4.55 | 0.81 | 1.32 | 1.31 | 0.67 | 0.63 | 0.68 | 1.49 | 0.70 | 1.48 | 0.49 |
| 4.65 | 0.85 | 1.26 | 1.29 | 0.73 | 0.61 | 0.67 | 1.50 | 0.69 | 1.44 | 0.51 |
| 4.75 | 0.90 | 1.22 | 1.22 | 0.80 | 0.64 | 0.67 | 1.42 | 0.72 | 1.37 | 0.61 |
| 4.85 | 0.95 | 1.15 | 1.17 | 0.87 | 0.72 | 0.75 | 1.38 | 0.74 | 1.32 | 0.70 |
| 4.95 | 1.00 | 1.08 | 1.12 | 0.95 | 0.70 | 0.78 | 1.27 | 0.76 | 1.29 | 0.77 |
| 5.05 | 1.07 | 1.01 | 1.07 | 1.02 | 0.87 | 0.78 | 1.14 | 0.77 | 1.18 | 0.88 |
| 5.15 | 1.11 | 0.97 | 1.01 | 1.08 | 0.87 | 0.83 | 1.08 | 0.79 | 1.15 | 0.94 |
| 5.25 | 1.13 | 0.92 | 0.96 | 1.17 | 0.96 | 0.88 | 0.98 | 0.88 | 1.05 | 1.10 |
| 5.35 | 1.15 | 0.89 | 0.93 | 1.21 | 0.94 | 0.96 | 0.93 | 0.87 | 0.98 | 1.17 |
| 5.45 | 1.15 | 0.87 | 0.90 | 1.22 | 1.00 | 1.00 | 0.85 | 0.92 | 0.92 | 1.20 |
| 5.55 | 1.14 | 0.86 | 0.88 | 1.22 | 1.09 | 1.07 | 0.82 | 0.98 | 0.85 | 1.21 |
| 5.65 | 1.13 | 0.85 | 0.88 | 1.20 | 1.08 | 1.11 | 0.77 | 1.03 | 0.82 | 1.28 |
| 5.75 | 1.11 | 0.84 | 0.88 | 1.20 | 1.15 | 1.14 | 0.79 | 1.05 | 0.81 | 1.30 |
| 5.85 | 1.08 | 0.85 | 0.87 | 1.16 | 1.19 | 1.17 | 0.80 | 1.13 | 0.77 | 1.21 |
| 5.95 | 1.06 | 0.85 | 0.86 | 1.14 | 1.21 | 1.20 | 0.80 | 1.12 | 0.74 | 1.16 |

At 1610 K:

| r (Å) | F–F | F–Ni | F–Fe | F–O | Ni–Ni | Ni–Fe | Ni–O | Fe–Fe | Fe–O | O–O |
| --- | --- | --- | --- | --- | --- | --- | --- | --- | --- | --- |
| 1.55 | 0 | 0 | 0 | 0 | 0 | 0 | 0.05 | 0 | 0.01 | 0 |
| 1.65 | 0 | 0.13 | 0.10 | 0 | 0 | 0 | 0.56 | 0 | 0.40 | 0 |
| 1.75 | 0 | 1.32 | 1.04 | 0 | 0 | 0 | 3.47 | 0 | 3.31 | 0 |
| 1.85 | 0 | 3.76 | 3.15 | 0 | 0 | 0 | 7.90 | 0 | 6.58 | 0 |
| 1.95 | 0 | 4.56 | 4.28 | 0 | 0 | 0 | 8.16 | 0 | 6.74 | 0 |
| 2.05 | 0.02 | 3.50 | 3.68 | 0 | 0.02 | 0 | 5.93 | 0 | 4.63 | 0 |
| 2.15 | 0.11 | 2.30 | 2.54 | 0.02 | 0.02 | 0.02 | 3.37 | 0 | 2.56 | 0 |
| 2.25 | 0.32 | 1.42 | 1.69 | 0.11 | 0.13 | 0.04 | 1.63 | 0.01 | 1.36 | 0.09 |
| 2.35 | 0.69 | 0.91 | 1.16 | 0.31 | 0.16 | 0.07 | 0.85 | 0.02 | 0.73 | 0.23 |
| 2.45 | 1.10 | 0.68 | 0.80 | 0.62 | 0.26 | 0.14 | 0.50 | 0.05 | 0.49 | 0.76 |
| 2.55 | 1.48 | 0.52 | 0.64 | 1.10 | 0.39 | 0.26 | 0.35 | 0.12 | 0.36 | 1.46 |
| 2.65 | 1.74 | 0.46 | 0.56 | 1.46 | 0.64 | 0.40 | 0.25 | 0.23 | 0.24 | 1.95 |
| 2.75 | 1.87 | 0.42 | 0.52 | 1.70 | 0.91 | 0.62 | 0.29 | 0.36 | 0.21 | 2.39 |
| 2.85 | 1.83 | 0.42 | 0.48 | 1.79 | 1.19 | 0.85 | 0.25 | 0.58 | 0.22 | 2.79 |
| 2.95 | 1.74 | 0.44 | 0.49 | 1.80 | 1.56 | 1.11 | 0.31 | 0.81 | 0.20 | 3.06 |
| 3.05 | 1.58 | 0.48 | 0.49 | 1.69 | 1.74 | 1.41 | 0.32 | 1.09 | 0.23 | 2.72 |
| 3.15 | 1.42 | 0.52 | 0.53 | 1.54 | 1.67 | 1.61 | 0.36 | 1.31 | 0.29 | 2.59 |
| 3.25 | 1.27 | 0.58 | 0.58 | 1.37 | 1.91 | 1.74 | 0.42 | 1.49 | 0.31 | 2.25 |
| 3.35 | 1.14 | 0.62 | 0.63 | 1.27 | 1.77 | 1.76 | 0.48 | 1.68 | 0.36 | 2.08 |
| 3.45 | 1.05 | 0.69 | 0.68 | 1.19 | 1.75 | 1.82 | 0.58 | 1.79 | 0.40 | 2.06 |
| 3.55 | 1.00 | 0.78 | 0.75 | 1.07 | 1.77 | 1.79 | 0.67 | 1.77 | 0.51 | 1.79 |
| 3.65 | 0.95 | 0.84 | 0.83 | 1.07 | 1.61 | 1.70 | 0.78 | 1.74 | 0.56 | 1.68 |
| 3.75 | 0.90 | 0.91 | 0.87 | 0.97 | 1.45 | 1.57 | 0.88 | 1.63 | 0.67 | 1.44 |
| 3.85 | 0.89 | 0.97 | 0.95 | 0.91 | 1.34 | 1.37 | 0.99 | 1.51 | 0.75 | 1.26 |
| 3.95 | 0.87 | 1.01 | 1.01 | 0.87 | 1.08 | 1.17 | 1.10 | 1.37 | 0.84 | 0.95 |
| 4.05 | 0.82 | 1.10 | 1.07 | 0.75 | 0.98 | 1.02 | 1.11 | 1.08 | 0.99 | 0.74 |
| 4.15 | 0.80 | 1.20 | 1.12 | 0.69 | 0.80 | 0.88 | 1.36 | 0.95 | 1.13 | 0.65 |
| 4.25 | 0.78 | 1.24 | 1.21 | 0.68 | 0.74 | 0.80 | 1.39 | 0.85 | 1.20 | 0.53 |
| 4.35 | 0.77 | 1.26 | 1.24 | 0.66 | 0.71 | 0.72 | 1.47 | 0.79 | 1.33 | 0.54 |
| 4.45 | 0.78 | 1.29 | 1.29 | 0.69 | 0.67 | 0.70 | 1.53 | 0.75 | 1.36 | 0.53 |
| 4.55 | 0.80 | 1.28 | 1.28 | 0.70 | 0.69 | 0.68 | 1.53 | 0.76 | 1.44 | 0.59 |
| 4.65 | 0.84 | 1.27 | 1.26 | 0.73 | 0.72 | 0.69 | 1.55 | 0.74 | 1.37 | 0.61 |
| 4.75 | 0.90 | 1.22 | 1.23 | 0.79 | 0.69 | 0.75 | 1.45 | 0.76 | 1.36 | 0.70 |
| 4.85 | 0.92 | 1.15 | 1.18 | 0.86 | 0.76 | 0.75 | 1.40 | 0.76 | 1.34 | 0.81 |
| 4.95 | 0.99 | 1.08 | 1.11 | 0.92 | 0.84 | 0.79 | 1.25 | 0.80 | 1.20 | 0.84 |
| 5.05 | 1.04 | 1.03 | 1.06 | 0.99 | 0.79 | 0.83 | 1.21 | 0.81 | 1.18 | 1.05 |
| 5.15 | 1.07 | 0.98 | 1.04 | 1.07 | 0.91 | 0.87 | 1.12 | 0.85 | 1.09 | 1.06 |
| 5.25 | 1.09 | 0.96 | 0.98 | 1.11 | 0.92 | 0.93 | 1.07 | 0.86 | 1.01 | 1.21 |
| 5.35 | 1.12 | 0.92 | 0.96 | 1.14 | 0.99 | 0.95 | 0.94 | 0.92 | 0.99 | 1.17 |
| 5.45 | 1.13 | 0.89 | 0.93 | 1.16 | 1.05 | 0.96 | 0.96 | 0.93 | 0.97 | 1.28 |
| 5.55 | 1.14 | 0.87 | 0.89 | 1.18 | 1.07 | 1.02 | 0.83 | 0.97 | 0.87 | 1.26 |
| 5.65 | 1.12 | 0.87 | 0.88 | 1.16 | 1.11 | 1.05 | 0.82 | 1.02 | 0.84 | 1.24 |
| 5.75 | 1.11 | 0.87 | 0.89 | 1.15 | 1.13 | 1.09 | 0.84 | 1.06 | 0.80 | 1.35 |
| 5.85 | 1.08 | 0.86 | 0.88 | 1.14 | 1.14 | 1.11 | 0.83 | 1.05 | 0.82 | 1.32 |
| 5.95 | 1.07 | 0.86 | 0.89 | 1.12 | 1.16 | 1.14 | 0.82 | 1.09 | 0.78 | 1.28 |

At 1810 K:

| r (Å) | F–F | F–Ni | F–Fe | F–O | Ni–Ni | Ni–Fe | Ni–O | Fe–Fe | Fe–O | O–O |
| --- | --- | --- | --- | --- | --- | --- | --- | --- | --- | --- |
| 1.55 | 0 | 0 | 0 | 0 | 0 | 0 | 0.03 | 0 | 0.01 | 0 |
| 1.65 | 0 | 0.17 | 0.14 | 0 | 0 | 0 | 0.67 | 0 | 0.63 | 0 |
| 1.75 | 0 | 1.58 | 1.26 | 0 | 0 | 0 | 4.02 | 0 | 3.71 | 0 |
| 1.85 | 0 | 3.84 | 3.35 | 0 | 0 | 0 | 7.98 | 0 | 7.05 | 0 |
| 1.95 | 0 | 4.47 | 4.33 | 0 | 0 | 0 | 7.49 | 0 | 6.59 | 0 |
| 2.05 | 0.03 | 3.49 | 3.59 | 0 | 0 | 0 | 5.56 | 0 | 4.54 | 0 |
| 2.15 | 0.13 | 2.22 | 2.53 | 0.03 | 0.04 | 0.02 | 3.02 | 0 | 2.43 | 0.03 |
| 2.25 | 0.35 | 1.39 | 1.67 | 0.11 | 0.14 | 0.04 | 1.54 | 0 | 1.54 | 0.09 |
| 2.35 | 0.72 | 0.90 | 1.12 | 0.34 | 0.19 | 0.07 | 0.89 | 0.03 | 0.80 | 0.25 |
| 2.45 | 1.10 | 0.69 | 0.82 | 0.70 | 0.33 | 0.16 | 0.52 | 0.07 | 0.51 | 0.77 |
| 2.55 | 1.46 | 0.55 | 0.65 | 1.07 | 0.45 | 0.28 | 0.40 | 0.11 | 0.35 | 1.41 |
| 2.65 | 1.65 | 0.49 | 0.55 | 1.40 | 0.69 | 0.38 | 0.32 | 0.27 | 0.28 | 1.75 |
| 2.75 | 1.79 | 0.44 | 0.51 | 1.63 | 0.96 | 0.62 | 0.27 | 0.38 | 0.22 | 1.95 |
| 2.85 | 1.76 | 0.46 | 0.49 | 1.76 | 1.22 | 0.89 | 0.26 | 0.60 | 0.21 | 2.35 |
| 2.95 | 1.67 | 0.47 | 0.49 | 1.77 | 1.45 | 1.18 | 0.30 | 0.85 | 0.23 | 2.49 |
| 3.05 | 1.54 | 0.50 | 0.52 | 1.67 | 1.61 | 1.44 | 0.30 | 1.10 | 0.24 | 2.69 |
| 3.15 | 1.41 | 0.56 | 0.54 | 1.60 | 1.76 | 1.53 | 0.38 | 1.34 | 0.27 | 2.32 |
| 3.25 | 1.28 | 0.58 | 0.57 | 1.45 | 1.69 | 1.59 | 0.44 | 1.50 | 0.34 | 2.25 |
| 3.35 | 1.17 | 0.64 | 0.63 | 1.33 | 1.83 | 1.72 | 0.46 | 1.61 | 0.33 | 1.98 |
| 3.45 | 1.08 | 0.70 | 0.68 | 1.24 | 1.73 | 1.73 | 0.58 | 1.75 | 0.43 | 1.93 |
| 3.55 | 1.01 | 0.75 | 0.74 | 1.19 | 1.63 | 1.73 | 0.64 | 1.73 | 0.49 | 1.68 |
| 3.65 | 0.97 | 0.83 | 0.79 | 1.11 | 1.60 | 1.63 | 0.72 | 1.63 | 0.58 | 1.30 |
| 3.75 | 0.95 | 0.90 | 0.86 | 1.06 | 1.46 | 1.56 | 0.80 | 1.63 | 0.65 | 1.32 |
| 3.85 | 0.91 | 0.95 | 0.94 | 0.94 | 1.28 | 1.36 | 0.95 | 1.48 | 0.71 | 0.98 |
| 3.95 | 0.87 | 1.08 | 1.00 | 0.84 | 1.02 | 1.16 | 1.00 | 1.26 | 0.85 | 0.75 |
| 4.05 | 0.83 | 1.08 | 1.09 | 0.80 | 0.95 | 1.00 | 1.16 | 1.11 | 0.98 | 0.64 |
| 4.15 | 0.81 | 1.16 | 1.13 | 0.72 | 0.80 | 0.92 | 1.31 | 0.98 | 1.09 | 0.62 |
| 4.25 | 0.77 | 1.22 | 1.19 | 0.70 | 0.78 | 0.81 | 1.35 | 0.86 | 1.15 | 0.56 |
| 4.35 | 0.79 | 1.25 | 1.22 | 0.65 | 0.74 | 0.77 | 1.41 | 0.83 | 1.26 | 0.56 |
| 4.45 | 0.79 | 1.27 | 1.25 | 0.70 | 0.69 | 0.74 | 1.37 | 0.77 | 1.32 | 0.52 |
| 4.55 | 0.81 | 1.25 | 1.30 | 0.71 | 0.71 | 0.77 | 1.49 | 0.76 | 1.40 | 0.53 |
| 4.65 | 0.84 | 1.25 | 1.26 | 0.76 | 0.70 | 0.72 | 1.41 | 0.76 | 1.36 | 0.57 |
| 4.75 | 0.89 | 1.19 | 1.24 | 0.79 | 0.73 | 0.75 | 1.36 | 0.75 | 1.35 | 0.63 |
| 4.85 | 0.92 | 1.13 | 1.18 | 0.84 | 0.76 | 0.78 | 1.33 | 0.78 | 1.32 | 0.71 |
| 4.95 | 0.97 | 1.08 | 1.14 | 0.91 | 0.79 | 0.81 | 1.22 | 0.82 | 1.23 | 0.78 |
| 5.05 | 1.02 | 1.04 | 1.07 | 0.99 | 0.84 | 0.84 | 1.20 | 0.84 | 1.22 | 0.86 |
| 5.15 | 1.06 | 1.01 | 1.03 | 1.04 | 0.89 | 0.88 | 1.06 | 0.84 | 1.13 | 0.88 |
| 5.25 | 1.09 | 0.98 | 0.98 | 1.09 | 0.92 | 0.91 | 1.04 | 0.86 | 1.06 | 1.02 |
| 5.35 | 1.10 | 0.93 | 0.97 | 1.13 | 0.97 | 0.94 | 0.96 | 0.93 | 0.97 | 1.13 |
| 5.45 | 1.11 | 0.92 | 0.93 | 1.16 | 1.00 | 0.97 | 0.92 | 0.94 | 0.91 | 1.07 |
| 5.55 | 1.10 | 0.91 | 0.92 | 1.19 | 1.03 | 1.01 | 0.89 | 0.97 | 0.88 | 1.15 |
| 5.65 | 1.12 | 0.87 | 0.89 | 1.18 | 1.07 | 1.05 | 0.89 | 1.02 | 0.84 | 1.10 |
| 5.75 | 1.09 | 0.87 | 0.89 | 1.18 | 1.14 | 1.10 | 0.90 | 1.04 | 0.82 | 1.22 |
| 5.85 | 1.08 | 0.88 | 0.88 | 1.16 | 1.16 | 1.13 | 0.82 | 1.08 | 0.81 | 1.19 |
| 5.95 | 1.08 | 0.89 | 0.89 | 1.14 | 1.13 | 1.15 | 0.83 | 1.05 | 0.81 | 1.13 |

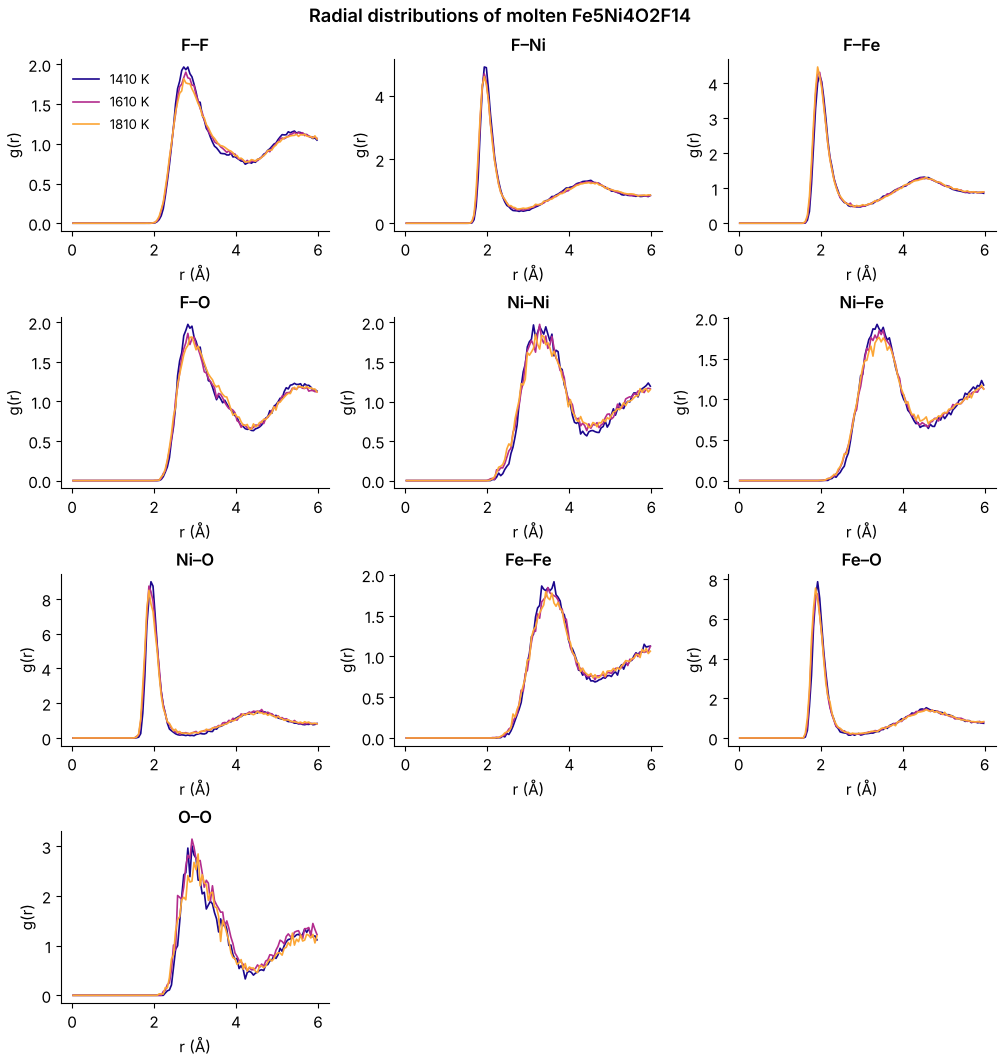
The radial distribution of each pair of elements in molten Fe5Ni4O2F14, at 1410, 1610 and 1810 K.

The number of neighbours is the integral of 4πr²ρ g(r) out to the minimum after the first peak, on the finer steps. A peak under 0.8 doesn't count, and a pair is left out unless g(r), smoothed, then falls to under 1 and under 0.6 of the peak within the range gathered.

| T (K) | Pair | Peak (Å) | Height | Minimum (Å) | Of the second round the first | Of the first round the second |
| --- | --- | --- | --- | --- | --- | --- |
| 1410 | F–F | 2.73 | 2.0 | 4.30 | 12.68 | 12.68 |
| 1610 | F–F | 2.78 | 1.9 | 4.35 | 12.47 | 12.47 |
| 1810 | F–F | 2.73 | 1.8 | 4.30 | 11.66 | 11.66 |
| 1410 | F–Ni | 1.93 | 4.9 | 2.80 | 1.25 | 4.38 |
| 1610 | F–Ni | 1.93 | 4.7 | 2.85 | 1.21 | 4.22 |
| 1810 | F–Ni | 1.93 | 4.6 | 2.80 | 1.15 | 4.02 |
| 1410 | F–Fe | 1.98 | 4.2 | 2.95 | 1.70 | 4.75 |
| 1610 | F–Fe | 1.98 | 4.3 | 2.90 | 1.60 | 4.49 |
| 1810 | F–Fe | 1.93 | 4.5 | 2.85 | 1.52 | 4.27 |
| 1410 | F–O | 2.83 | 2.0 | 4.40 | 1.89 | 13.20 |
| 1610 | F–O | 2.83 | 1.9 | 4.40 | 1.77 | 12.40 |
| 1810 | F–O | 2.93 | 1.8 | 4.40 | 1.75 | 12.22 |
| 1410 | Ni–Ni | 3.28 | 1.9 | 4.40 | 4.19 | 4.19 |
| 1610 | Ni–Ni | 3.28 | 2.0 | 4.45 | 4.09 | 4.09 |
| 1810 | Ni–Ni | 3.33 | 1.8 | 4.50 | 3.98 | 3.98 |
| 1410 | Ni–Fe | 3.38 | 1.9 | 4.65 | 5.74 | 4.59 |
| 1610 | Ni–Fe | 3.53 | 1.9 | 4.60 | 5.32 | 4.26 |
| 1810 | Ni–Fe | 3.43 | 1.8 | 4.70 | 5.37 | 4.29 |
| 1410 | Ni–O | 1.93 | 9.0 | 2.90 | 0.92 | 1.85 |
| 1610 | Ni–O | 1.88 | 8.7 | 2.85 | 0.92 | 1.84 |
| 1810 | Ni–O | 1.88 | 8.5 | 2.80 | 0.86 | 1.72 |
| 1410 | Fe–Fe | 3.62 | 1.9 | 4.65 | 5.71 | 5.71 |
| 1610 | Fe–Fe | 3.48 | 1.8 | 4.65 | 5.34 | 5.34 |
| 1810 | Fe–Fe | 3.43 | 1.8 | 4.70 | 5.26 | 5.26 |
| 1410 | Fe–O | 1.93 | 7.9 | 2.80 | 0.80 | 1.99 |
| 1610 | Fe–O | 1.93 | 7.3 | 2.95 | 0.77 | 1.93 |
| 1810 | Fe–O | 1.88 | 7.6 | 2.85 | 0.76 | 1.89 |
| 1410 | O–O | 2.93 | 3.0 | 4.45 | 2.31 | 2.31 |
| 1610 | O–O | 2.93 | 3.1 | 4.40 | 2.48 | 2.48 |
| 1810 | O–O | 3.08 | 2.8 | 4.50 | 2.22 | 2.22 |

## Diffusion

The mean squared displacement of F, in Å²:

| Time (ps) | 1410 K | 1610 K | 1810 K |
| --- | --- | --- | --- |
| 0.1 | 0.55 | 0.68 | 0.78 |
| 0.2 | 0.94 | 1.25 | 1.49 |
| 0.3 | 1.26 | 1.75 | 2.13 |
| 0.4 | 1.56 | 2.23 | 2.75 |
| 0.7 | 2.38 | 3.61 | 4.56 |
| 1.2 | 3.68 | 5.83 | 7.51 |
| 1.9 | 5.49 | 8.88 | 11.59 |
| 3.1 | 8.63 | 14.08 | 18.49 |
| 5.0 | 13.60 | 22.46 | 29.50 |
| 7.5 | 20.31 | 33.33 | 44.02 |
| 10.0 | 26.94 | 44.58 | 58.58 |
| 12.5 | 33.22 | 55.71 | 73.44 |
| 15.0 | 39.25 | 66.85 | 87.97 |
| 17.5 | 45.42 | 77.50 | 103.50 |
| 20.0 | 51.29 | 88.85 | 118.51 |

The mean squared displacement of Ni, in Å²:

| Time (ps) | 1410 K | 1610 K | 1810 K |
| --- | --- | --- | --- |
| 0.1 | 0.28 | 0.35 | 0.40 |
| 0.2 | 0.55 | 0.74 | 0.89 |
| 0.3 | 0.76 | 1.09 | 1.34 |
| 0.4 | 0.95 | 1.41 | 1.76 |
| 0.7 | 1.44 | 2.33 | 2.93 |
| 1.2 | 2.17 | 3.78 | 4.82 |
| 1.9 | 3.17 | 5.72 | 7.42 |
| 3.1 | 4.82 | 8.95 | 11.85 |
| 5.0 | 7.28 | 14.22 | 18.82 |
| 7.5 | 10.48 | 21.00 | 28.14 |
| 10.0 | 13.60 | 27.86 | 36.91 |
| 12.5 | 16.85 | 34.59 | 44.97 |
| 15.0 | 19.97 | 41.54 | 52.51 |
| 17.5 | 23.69 | 48.71 | 61.69 |
| 20.0 | 26.92 | 58.24 | 70.10 |

The mean squared displacement of Fe, in Å²:

| Time (ps) | 1410 K | 1610 K | 1810 K |
| --- | --- | --- | --- |
| 0.1 | 0.31 | 0.37 | 0.42 |
| 0.2 | 0.65 | 0.82 | 0.95 |
| 0.3 | 0.91 | 1.20 | 1.43 |
| 0.4 | 1.13 | 1.56 | 1.87 |
| 0.7 | 1.73 | 2.54 | 3.13 |
| 1.2 | 2.64 | 4.10 | 5.16 |
| 1.9 | 3.91 | 6.16 | 7.96 |
| 3.1 | 6.00 | 9.70 | 12.59 |
| 5.0 | 9.13 | 15.14 | 19.97 |
| 7.5 | 13.13 | 22.14 | 29.30 |
| 10.0 | 17.21 | 29.40 | 38.26 |
| 12.5 | 21.31 | 36.91 | 47.04 |
| 15.0 | 25.40 | 45.04 | 55.94 |
| 17.5 | 29.74 | 52.71 | 65.47 |
| 20.0 | 33.38 | 60.41 | 75.54 |

The mean squared displacement of O, in Å²:

| Time (ps) | 1410 K | 1610 K | 1810 K |
| --- | --- | --- | --- |
| 0.1 | 0.28 | 0.37 | 0.43 |
| 0.2 | 0.47 | 0.65 | 0.78 |
| 0.3 | 0.62 | 0.91 | 1.11 |
| 0.4 | 0.76 | 1.15 | 1.41 |
| 0.7 | 1.12 | 1.82 | 2.27 |
| 1.2 | 1.67 | 2.89 | 3.66 |
| 1.9 | 2.45 | 4.34 | 5.57 |
| 3.1 | 3.75 | 6.83 | 8.65 |
| 5.0 | 5.68 | 10.89 | 13.88 |
| 7.5 | 8.19 | 15.99 | 20.34 |
| 10.0 | 10.94 | 20.72 | 26.66 |
| 12.5 | 13.90 | 25.59 | 32.40 |
| 15.0 | 17.40 | 30.68 | 38.06 |
| 17.5 | 21.02 | 35.01 | 43.73 |
| 20.0 | 24.35 | 40.20 | 48.14 |

D is a sixth of the slope between a tenth and four tenths of the run, with an error from resampling the atoms. The table has it in 10⁻⁵ cm²/s, which is a tenth of an Å²/ps.

| Element | 1410 K | 1610 K | 1810 K |
| --- | --- | --- | --- |
| F | 4.18 ± 0.14 | 7.38 ± 0.29 | 9.89 ± 0.39 |
| Ni | 2.18 ± 0.17 | 4.79 ± 0.34 | 5.63 ± 0.45 |
| Fe | 2.72 ± 0.20 | 5.06 ± 0.32 | 6.11 ± 0.45 |
| O | 2.10 ± 0.21 | 3.24 ± 0.35 | 3.83 ± 0.49 |

## Ionic conductivity

If the ions moved independently with their nominal charges, σ would be Σ N q² D / (V kT), which is 16.02 S/cm when q is in e, D in Å²/ps, V in Å³ and kT in eV. At 1410 K that is 16.02 × (252 × 1² × 0.4181 + 72 × 2² × 0.2184 + 90 × 2² × 0.2719 + 36 × 2² × 0.2098)/(6241 × 0.1215) = 6.26 S/cm. Ions that are bound in a complex move together and carry less. So the second value uses the growth of the squared total dipole, Σ q r, between 1 and 3 ps, in the place of 6 t Σ N q² D. Its error is from five blocks.

| T (K) | Independent (S/cm) | Dipole's growth over 6 t V (e²/Å ps) | Together (S/cm) |
| --- | --- | --- | --- |
| 1410 | 6.26 ± 0.21 | 2.91e-2 ± 5.30e-3 | 3.84 ± 0.70 |
| 1610 | 9.69 ± 0.31 | 4.93e-2 ± 2.11e-3 | 5.70 ± 0.24 |
| 1810 | 10.30 ± 0.36 | 5.58e-2 ± 5.00e-3 | 5.73 ± 0.51 |

## Viscosity

The viscosity is V/kT times the integral of a shear stress's correlation with itself. Five independent shear stresses were followed, each in two halves of the run, and the error is the standard error of those ten. The table has the integral in mPa s against its upper limit.

| Limit (ps) | 1410 K | 1610 K | 1810 K |
| --- | --- | --- | --- |
| 0.2 | 2.20 ± 0.13 | 1.71 ± 0.05 | 1.36 ± 0.08 |
| 0.4 | 2.93 ± 0.23 | 1.93 ± 0.12 | 1.55 ± 0.10 |
| 0.6 | 3.39 ± 0.30 | 2.05 ± 0.12 | 1.53 ± 0.12 |
| 0.8 | 3.72 ± 0.36 | 2.22 ± 0.13 | 1.50 ± 0.13 |
| 1.0 | 3.73 ± 0.43 | 2.32 ± 0.14 | 1.57 ± 0.13 |
| 1.2 | 3.67 ± 0.51 | 2.26 ± 0.14 | 1.53 ± 0.09 |
| 1.4 | 3.56 ± 0.56 | 2.29 ± 0.14 | 1.44 ± 0.11 |
| 1.6 | 3.58 ± 0.61 | 2.12 ± 0.16 | 1.37 ± 0.14 |
| 1.8 | 3.59 ± 0.60 | 2.19 ± 0.20 | 1.39 ± 0.19 |
| 2.0 | 3.53 ± 0.63 | 2.14 ± 0.27 | 1.45 ± 0.24 |
| 2.2 | 3.41 ± 0.61 | 2.01 ± 0.34 | 1.45 ± 0.29 |
| 2.4 | 3.30 ± 0.67 | 1.88 ± 0.38 | 1.38 ± 0.30 |
| 2.6 | 3.29 ± 0.74 | 1.77 ± 0.44 | 1.51 ± 0.32 |
| 2.8 | 3.37 ± 0.77 | 1.67 ± 0.49 | 1.57 ± 0.32 |
| 3.0 | 3.39 ± 0.78 | 1.48 ± 0.55 | 1.62 ± 0.31 |
| 3.2 | 3.34 ± 0.78 | 1.54 ± 0.56 | 1.57 ± 0.32 |
| 3.4 | 3.39 ± 0.79 | 1.65 ± 0.58 | 1.61 ± 0.31 |
| 3.6 | 3.49 ± 0.76 | 1.70 ± 0.61 | 1.72 ± 0.29 |
| 3.8 | 3.55 ± 0.73 | 1.98 ± 0.59 | 1.86 ± 0.31 |
| 4.0 | 3.57 ± 0.71 | 2.21 ± 0.57 | 1.74 ± 0.34 |

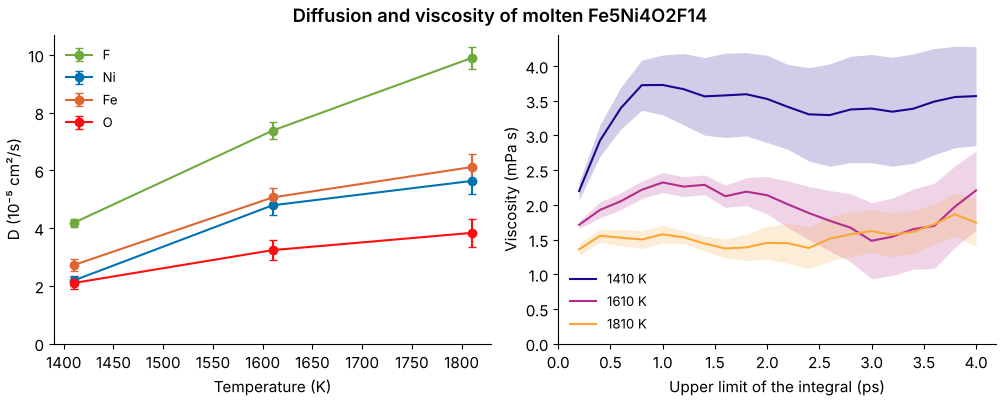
Each element's diffusion coefficient in molten Fe5Ni4O2F14 against temperature (left), and the Green–Kubo integral of its shear stress with its standard error (right). Its noise grows with the limit, so a viscosity is read from the first stretch that rises by under 15%, if there is one, and leaves out any later drift.

Noise grows with the limit, so the value taken is the mean over the first stretch, from 0.6, 1, 1.4 or 2 ps to twice that, in which the integral rises by under 15%. Half that stretch's change is added to its error in quadrature. Failing such a stretch the last is used, and gives only a lower limit if the rise is larger than the error. At 1410 K it is 3.63 ± 0.42 mPa s, from 0.6 to 1.2 ps. At 1610 K it is 2.21 ± 0.17 mPa s, from 0.6 to 1.2 ps. At 1810 K it is 1.53 ± 0.12 mPa s, from 0.6 to 1.2 ps.
